# The electronic properties of each polymorph of Li5H2NO2

The nominal charges in Li5H2NO2 are Li +1, H +1, N -3 and O -2. A search with a learned interatomic potential found its low states, of which a few were chosen to stand for the rest. The states were relaxed in DFT (VASP 6.6.1, r²SCAN+rVV10, PAW, a cutoff of 600 eV, no spin-orbit coupling and no U), keeping their symmetry. They were picked by the potential's energies, as the lowest states of the close polymorphs and of some unlike ones, so some low states are left out. The relaxations used a coarser k-mesh than the final energies and bands. A structure is given by its space group, its conventional cell in Å and degrees, and one atom of each site, with its Wyckoff position and fractional coordinates. Wave vectors and meshes refer to the primitive cell that was calculated, which isn't always the one printed. An atom's neighbours are those within 1.2 times the distance of its nearest, with each distance scaled by the two atoms' covalent radii, and any within the sum of those radii.

The states, with their space group (at a looser tolerance than in the listed structures), their energy in meV per atom above the lowest in DFT and in the learned potential, their volume in Å³/atom, and their r²SCAN+rVV10 gap in eV:
S1 (an ordered state), C2/c: 0.0, 0.0, 7.82, 4.56 (7.56 in the hybrid)
S25 (an ordered state), P21: +0.2, +1.6, 7.70, 4.60 (7.69 in the hybrid)
S26 (an ordered state), P1: +1.1, +1.6, 7.76, 4.01 (7.05 in the hybrid)
S5 (an ordered state), P-1: +1.1, +0.5, 7.92, 4.44 (7.41 in the hybrid)
S27 (an ordered state), P1: +1.3, +1.7, 7.77, 4.06 (7.07 in the hybrid)
S29 (an ordered state), P1: +1.3, +2.5, 7.71, 4.51 (7.59 in the hybrid)
S12 (an ordered state), P-1: +1.6, +0.9, 7.95, 4.39 (7.35 in the hybrid)
S15 (an ordered state of polymorph S12), P-1: +1.7, +1.0, 7.97, 4.36 (7.32 in the hybrid)
S20 (an ordered state), P-1: +1.9, +1.0, 7.99, 4.33 (7.29 in the hybrid)
S30 (an ordered state), P1: +2.0, +2.6, 7.79, 3.81 (6.73 in the hybrid)
S42 (an ordered state of polymorph S43), P-1: +3.3, +3.3, 7.83, 4.28 (7.27 in the hybrid)
S43 (an ordered state), P-1: +3.5, +3.3, 7.84, 4.20 (7.18 in the hybrid)
S92 (an ordered state), C2: +10.1, +12.4, 7.63, 4.87 (7.94 in the hybrid)
S250 (an ordered state), P-1: +31.6, +28.6, 8.85, 3.02 (5.82 in the hybrid)
S437 (an ordered state), P-1: +37.1, +36.8, 8.15, 4.15 (7.17 in the hybrid)
The hybrid's share of exact exchange is 1/ε∞. For S92, S250, S437, S27, S26, S30, S5, S42, S43, S12, S15, S20, S25 and S29 it was taken from another low structure's ε∞. Any other ordering takes its framework's.

The polymorphs in DFT, with the static energy of the lowest state calculated for each, in meV per atom above the lowest of all and then against the competing mixture:
S1: 0.0, +19.6
S25: +0.2, +19.8
S26: +1.1, +20.6
S5: +1.1, +20.6
S27: +1.3, +20.8
S29: +1.3, +20.8
S12: +1.6, +21.2
S20: +1.9, +21.4
S30: +2.0, +21.6
S43: +3.3, +22.9
S92: +10.1, +29.7
S250: +31.6, +51.2
S437: +37.1, +56.7
In static DFT Li5H2NO2 lies 19.6 meV/atom above Li2O and LiH2N, which are DFT's lowest mixture of the solids that the potential put in a mixture at any temperature. With the potential's free energies shifted by DFT, the lowest polymorph with DFT and its free energy above the products in meV per atom are S1 at +20.3 at 100 K, S26 at +20.6 at 300 K, S26 at +20.4 at 450 K, S27 at +20.3 at 600 K and S27 at +40.7 at 900 K. On that basis, at 100, 300, 450 and 600 K Li5H2NO2 is unstable, and would split into Li2O and LiH2N; at 900 K it is unstable, and would split into Li2HN, Li2O, H2 gas and N2 gas.

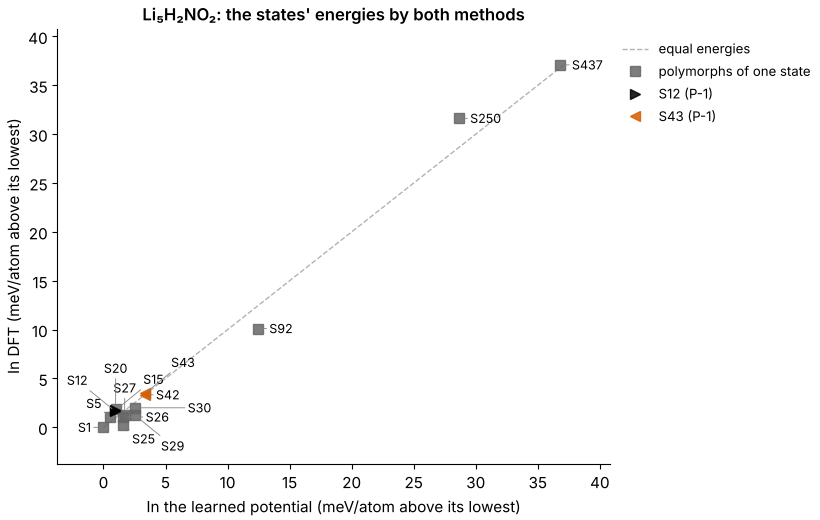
The static energies of the 15 states relaxed in r²SCAN+rVV10 against the learned potential's, by polymorph. Both put S1 lowest. After a common shift the two differ by 1.2 meV/atom, as a root mean square.

## Each polymorph's properties

The polymorphs' properties are for static structures, with no thermal expansion and no shift of the gap by vibrations.

Polymorph S1, which is taken as one ordered structure:
volume: 7.82 Å³/atom
r²SCAN+rVV10 gap: 4.561 eV
r²SCAN+rVV10 direct gap: 4.561 eV
gap in the hybrid: 7.559 eV
mean inverse hole mass: 0.43 per electron mass
mean inverse electron mass: 1.16 per electron mass
framework's ε∞: 2.72

Polymorph S25, which is taken as one ordered structure:
volume: 7.70 Å³/atom
r²SCAN+rVV10 gap: 4.600 eV
r²SCAN+rVV10 direct gap: 4.601 eV
gap in the hybrid: 7.691 eV
mean inverse hole mass: 0.56 per electron mass
mean inverse electron mass: 1.20 per electron mass

Polymorph S26, which is taken as one ordered structure:
volume: 7.76 Å³/atom
r²SCAN+rVV10 gap: 4.009 eV
r²SCAN+rVV10 direct gap: 4.009 eV
gap in the hybrid: 7.049 eV
mean inverse hole mass: 0.25 per electron mass
mean inverse electron mass: 1.10 per electron mass

Polymorph S5, which is taken as one ordered structure:
volume: 7.92 Å³/atom
r²SCAN+rVV10 gap: 4.439 eV
r²SCAN+rVV10 direct gap: 4.452 eV
gap in the hybrid: 7.414 eV
mean inverse hole mass: 0.37 per electron mass
mean inverse electron mass: 1.10 per electron mass

Polymorph S27, which is taken as one ordered structure:
volume: 7.77 Å³/atom
r²SCAN+rVV10 gap: 4.061 eV
r²SCAN+rVV10 direct gap: 4.122 eV
gap in the hybrid: 7.066 eV
mean inverse hole mass: 0.25 per electron mass
mean inverse electron mass: 1.13 per electron mass

Polymorph S29, which is taken as one ordered structure:
volume: 7.71 Å³/atom
r²SCAN+rVV10 gap: 4.506 eV
r²SCAN+rVV10 direct gap: 4.506 eV
gap in the hybrid: 7.593 eV
mean inverse hole mass: 0.52 per electron mass
mean inverse electron mass: 1.04 per electron mass

Polymorph S12, which is taken as one ordered structure:
volume: 7.95 Å³/atom
r²SCAN+rVV10 gap: 4.386 eV
r²SCAN+rVV10 direct gap: 4.386 eV
gap in the hybrid: 7.353 eV
mean inverse hole mass: 0.31 per electron mass
mean inverse electron mass: 1.10 per electron mass

Polymorph S20, which is taken as one ordered structure:
volume: 7.99 Å³/atom
r²SCAN+rVV10 gap: 4.331 eV
r²SCAN+rVV10 direct gap: 4.331 eV
gap in the hybrid: 7.288 eV
mean inverse hole mass: 0.34 per electron mass
mean inverse electron mass: 1.07 per electron mass

Polymorph S30, which is taken as one ordered structure:
volume: 7.79 Å³/atom
r²SCAN+rVV10 gap: 3.814 eV
r²SCAN+rVV10 direct gap: 3.814 eV
gap in the hybrid: 6.734 eV
mean inverse hole mass: 0.60 per electron mass
mean inverse electron mass: 1.04 per electron mass

Polymorph S43 at 100 K, from its state S42 alone, its lowest in free energy:
volume: 7.83 Å³/atom
r²SCAN+rVV10 gap: 4.277 eV
r²SCAN+rVV10 direct gap: 4.277 eV
gap in the hybrid: 7.266 eV
mean inverse hole mass: 0.48 per electron mass
mean inverse electron mass: 1.15 per electron mass

Polymorph S43 at 200 K, from its state S42 alone, its lowest in free energy:
volume: 7.83 Å³/atom
r²SCAN+rVV10 gap: 4.277 eV
r²SCAN+rVV10 direct gap: 4.277 eV
gap in the hybrid: 7.266 eV
mean inverse hole mass: 0.48 per electron mass
mean inverse electron mass: 1.15 per electron mass

Polymorph S43 at 300 K, from its state S42 alone, its lowest in free energy:
volume: 7.83 Å³/atom
r²SCAN+rVV10 gap: 4.277 eV
r²SCAN+rVV10 direct gap: 4.277 eV
gap in the hybrid: 7.266 eV
mean inverse hole mass: 0.48 per electron mass
mean inverse electron mass: 1.15 per electron mass

Polymorph S43 at 450 K, from its state S42 alone, its lowest in free energy:
volume: 7.83 Å³/atom
r²SCAN+rVV10 gap: 4.277 eV
r²SCAN+rVV10 direct gap: 4.277 eV
gap in the hybrid: 7.266 eV
mean inverse hole mass: 0.48 per electron mass
mean inverse electron mass: 1.15 per electron mass

Polymorph S43 at 600 K, from its state S42 alone, its lowest in free energy:
volume: 7.83 Å³/atom
r²SCAN+rVV10 gap: 4.277 eV
r²SCAN+rVV10 direct gap: 4.277 eV
gap in the hybrid: 7.266 eV
mean inverse hole mass: 0.48 per electron mass
mean inverse electron mass: 1.15 per electron mass

Polymorph S43 at 750 K, from its state S42 alone, its lowest in free energy:
volume: 7.83 Å³/atom
r²SCAN+rVV10 gap: 4.277 eV
r²SCAN+rVV10 direct gap: 4.277 eV
gap in the hybrid: 7.266 eV
mean inverse hole mass: 0.48 per electron mass
mean inverse electron mass: 1.15 per electron mass

Polymorph S43 at 900 K, from its state S42 alone, its lowest in free energy:
volume: 7.83 Å³/atom
r²SCAN+rVV10 gap: 4.277 eV
r²SCAN+rVV10 direct gap: 4.277 eV
gap in the hybrid: 7.266 eV
mean inverse hole mass: 0.48 per electron mass
mean inverse electron mass: 1.15 per electron mass

Polymorph S43 at 1050 K, from its state S42 alone, its lowest in free energy:
volume: 7.83 Å³/atom
r²SCAN+rVV10 gap: 4.277 eV
r²SCAN+rVV10 direct gap: 4.277 eV
gap in the hybrid: 7.266 eV
mean inverse hole mass: 0.48 per electron mass
mean inverse electron mass: 1.15 per electron mass

Polymorph S43 at 1200 K, from its state S42 alone, its lowest in free energy:
volume: 7.83 Å³/atom
r²SCAN+rVV10 gap: 4.277 eV
r²SCAN+rVV10 direct gap: 4.277 eV
gap in the hybrid: 7.266 eV
mean inverse hole mass: 0.48 per electron mass
mean inverse electron mass: 1.15 per electron mass

Polymorph S43 at 1500 K, from its state S43 alone, its lowest in free energy:
volume: 7.84 Å³/atom
r²SCAN+rVV10 gap: 4.195 eV
r²SCAN+rVV10 direct gap: 4.195 eV
gap in the hybrid: 7.175 eV
mean inverse hole mass: 0.51 per electron mass
mean inverse electron mass: 1.14 per electron mass

Polymorph S43 at 1800 K, from its state S43 alone, its lowest in free energy:
volume: 7.84 Å³/atom
r²SCAN+rVV10 gap: 4.195 eV
r²SCAN+rVV10 direct gap: 4.195 eV
gap in the hybrid: 7.175 eV
mean inverse hole mass: 0.51 per electron mass
mean inverse electron mass: 1.14 per electron mass

Polymorph S92, which is taken as one ordered structure:
volume: 7.63 Å³/atom
r²SCAN+rVV10 gap: 4.869 eV
r²SCAN+rVV10 direct gap: 4.869 eV
gap in the hybrid: 7.939 eV
mean inverse hole mass: 0.75 per electron mass
mean inverse electron mass: 1.52 per electron mass

Polymorph S250, which is taken as one ordered structure:
volume: 8.85 Å³/atom
r²SCAN+rVV10 gap: 3.018 eV
r²SCAN+rVV10 direct gap: 3.028 eV
gap in the hybrid: 5.819 eV
mean inverse hole mass: 0.31 per electron mass
mean inverse electron mass: 1.19 per electron mass

Polymorph S437, which is taken as one ordered structure:
volume: 8.15 Å³/atom
r²SCAN+rVV10 gap: 4.152 eV
r²SCAN+rVV10 direct gap: 4.152 eV
gap in the hybrid: 7.168 eV
mean inverse hole mass: 0.55 per electron mass
mean inverse electron mass: 1.46 per electron mass

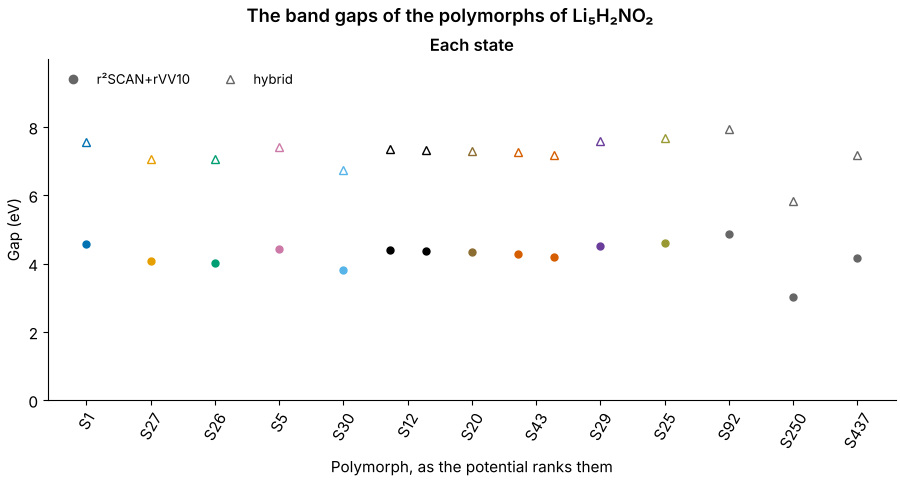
The gaps of each polymorph's states that have DFT, with the hybrid's as triangles; in r²SCAN+rVV10 S1 has 4.56 eV.

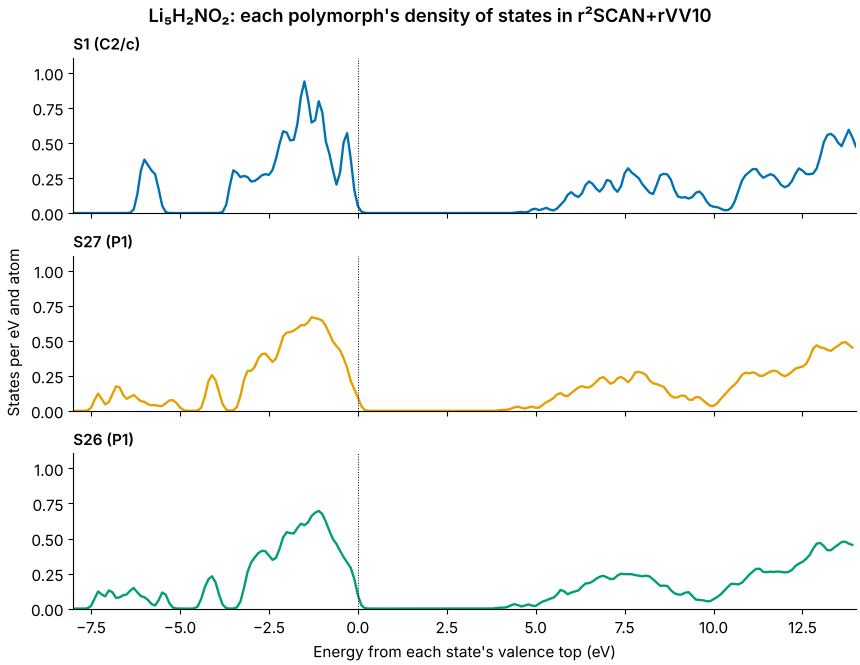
The density of states of S1, S27 and S26, the lowest 3 polymorphs in the potential at 300 K that have DFT. Each state's valence top is put at 0, and each is smeared by 0.1 eV.
